# Permittivity and Born charges: TaVAu2O6, polymorph F2

The nominal charges in TaVAu2O6 are Ta +5, V +5, Au +1 and O -2.

The state of this polymorph that was run is F2-1.

## The electrons' response

A steady field polarises the electrons while the nuclei stay where they are. Density-functional perturbation theory gives that response, local fields included, here in r²SCAN in our DFT code, starting from a mesh of 7×7×4 k-points. The cell is the one that was relaxed for the vibrations, in r²SCAN+rVV10, and the axes are its Cartesian ones. The gap in this run is 0.88 eV.

It printed the following, with the sites numbered from 0 in the order O1, O2, O3, O4, O5, O6, O7, O8, O9, O10, O11, O12, V1, V2, Ta1, Ta2, Au1, Au2, Au3, Au4.

```
  ε∞ (high-frequency dielectric tensor):
        7.398419    -0.000000    -0.304362
       -0.000000     8.907397    -0.000000
       -0.304362    -0.000000     7.722593
  Born effective charges Z* (e; rows j = field, columns β = displacement):
    site 0:
        -1.96306   -0.07578   -0.24146
         0.42012   -3.28636   -1.49828
        -0.10571   -1.58908   -2.05999
    site 1:
        -4.47049   -0.00000    1.37620
        -0.00000   -1.13059    0.00000
         0.45054    0.00000   -1.28841
    site 2:
        -2.62112    2.07269   -1.24647
         2.09305   -4.67582    1.80912
        -1.27352    1.67627   -2.07988
    site 3:
        -2.62112   -2.07269   -1.24647
        -2.09305   -4.67582   -1.80912
        -1.27352   -1.67627   -2.07988
    site 4:
        -5.55252   -0.00000    0.97815
        -0.00000   -0.80974    0.00000
         0.37953    0.00000   -1.10129
    site 5:
        -5.55252   -0.00000    0.97815
        -0.00000   -0.80974    0.00000
         0.37953    0.00000   -1.10129
    site 6:
        -1.96306   -0.07578   -0.24146
         0.42012   -3.28636   -1.49828
        -0.10571   -1.58908   -2.05999
    site 7:
        -1.96306    0.07578   -0.24146
        -0.42012   -3.28636    1.49828
        -0.10571    1.58908   -2.05999
    site 8:
        -1.96306    0.07578   -0.24146
        -0.42012   -3.28636    1.49828
        -0.10571    1.58908   -2.05999
    site 9:
        -0.94408   -0.00000   -0.95995
        -0.00000   -0.80462   -0.00000
        -0.35782   -0.00000   -2.39604
    site 10:
        -4.47049   -0.00000    1.37620
        -0.00000   -1.13059    0.00000
         0.45054    0.00000   -1.28841
    site 11:
        -0.94408   -0.00000   -0.95995
        -0.00000   -0.80462   -0.00000
        -0.35782   -0.00000   -2.39604
    site 12:
         5.13978    0.00000    0.59715
         0.00000    3.97458    0.00000
        -0.67228   -0.00000    3.80295
    site 13:
         5.13978    0.00000    0.59715
         0.00000    3.97458    0.00000
        -0.67228   -0.00000    3.80295
    site 14:
         9.08401    0.00000   -0.50067
         0.00000    8.29382   -0.00000
         1.48396    0.00000    5.77245
    site 15:
         9.08401    0.00000   -0.50067
         0.00000    8.29382   -0.00000
         1.48396    0.00000    5.77245
    site 16:
         2.35182    0.00000   -0.02229
         0.00000    0.40098   -0.00000
         0.04115   -0.00000   -0.00995
    site 17:
         1.09557   -0.00000    0.28679
        -0.00000    1.33114    0.00000
        -0.16930   -0.00000    0.36501
    site 18:
         1.56682    0.00000    0.10626
         0.00000    0.85903    0.00000
         0.26508    0.00000    1.23267
    site 19:
         1.56682    0.00000    0.10626
         0.00000    0.85903    0.00000
         0.26508    0.00000    1.23267
  Z* charge neutrality: 3.543e-2 e pre-enforcement
  solved inside a basis spanned on kpoints, on 12×12×8 k-points, taken by the longest dipole's decay: ε∞ is read to err by 3.7e-2, Z* by 1.2e-1 e
```

From the change between its meshes, our DFT code puts the error of ε∞ at 0.037 and that of the charges at 0.12 e.

The principal values of the electronic permittivity ε∞ are 7.216, 7.905 and 8.907, with a mean of 8.009. Their square roots, 2.686, 2.812 and 2.985, are the refractive indices well below the gap and above the vibrations.

## Born charges

A Born charge Z*(αβ) is the dipole along α that appears for each Å that the atom moves along β, which is also the force along β in a field along α. The charges have to sum to zero over the cell. Our DFT code's raw ones missed that by 0.035 e, which it took off itself. The printed tensors come to the following in e, for one atom of each site:

| Site | Atoms | Mean | Principal values of the symmetric part |
| --- | --- | --- | --- |
| O1 | 4 | -2.436 | -4.34 -2.02 -0.95 |
| O2 | 2 | -2.296 | -4.71 -1.13 -1.04 |
| O3 | 2 | -3.126 | -6.92 -1.40 -1.06 |
| O5 | 2 | -2.488 | -5.65 -1.00 -0.81 |
| O10 | 2 | -1.382 | -2.65 -0.80 -0.69 |
| V1 | 2 | 4.306 | 3.80 3.97 5.14 |
| Ta1 | 2 | 7.717 | 5.70 8.29 9.16 |
| Au1 | 1 | 0.914 | -0.01 0.40 2.35 |
| Au2 | 1 | 0.931 | 0.36 1.10 1.33 |
| Au3 | 2 | 1.220 | 0.86 1.15 1.65 |

The mean Born charges are -2.36 on O (nominally -2), +4.31 on V (nominally +5), +7.72 on Ta (nominally +5) and +1.07 on Au (nominally +1). A Born charge differs from the ion's own charge because electrons shift along the bonds as their lengths change. The nominal charges are only those assumed for the formula, and needn't be the ions' own.

## The lattice's part

In a slow field the ions move too, along the modes that were calculated for the vibrations at Γ. A mode with the mass-weighted eigenvector e has the dipole p(α) = Σ Z*(αβ) e(β)/√m, summed over the atoms, and adds 4π(e²/4πε₀) p(α) p(β)/(V ω²) to the permittivity, where e²/4πε₀ = 14.400 eV Å.

For the mode that adds most, at 179 cm⁻¹ (Au), |p|² is 1.40928 e²/amu, ω² is 0.11721 eV/Å²/amu and V is 265.91 Å³. So it adds 4π × 14.400 × 1.40928/(265.91 × 0.11721) = 8.182 to the trace, or 2.727 to the mean. All the real modes that carry a dipole follow.

| cm⁻¹ | Symmetry | Dipole p (e/√amu) | Δε xx | yy | zz | yz | xz | xy | Mean |
| --- | --- | --- | --- | --- | --- | --- | --- | --- | --- |
| 56.7 | Bu | 0.0138 0.0000 -0.0295 | 0.011 | 0.000 | 0.050 | 0.000 | -0.023 | 0.000 | 0.020 |
| 58.2 | Au | 0.0000 -0.0668 0.0000 | 0.000 | 0.244 | 0.000 | 0.000 | 0.000 | 0.000 | 0.081 |
| 69.6 | Au | 0.0000 -0.1977 0.0000 | 0.000 | 1.493 | 0.000 | 0.000 | 0.000 | 0.000 | 0.498 |
| 73.8 | Bu | 0.0477 0.0000 0.0618 | 0.077 | 0.000 | 0.130 | 0.000 | 0.100 | 0.000 | 0.069 |
| 90.0 | Bu | -0.0961 0.0000 -0.0752 | 0.211 | 0.000 | 0.129 | 0.000 | 0.165 | 0.000 | 0.113 |
| 102.9 | Bu | 0.0078 0.0000 -0.0876 | 0.001 | 0.000 | 0.134 | 0.000 | -0.012 | 0.000 | 0.045 |
| 115.2 | Bu | 0.1839 0.0000 0.0772 | 0.472 | 0.000 | 0.083 | 0.000 | 0.198 | 0.000 | 0.185 |
| 124.8 | Au | 0.0000 0.1128 0.0000 | 0.000 | 0.151 | 0.000 | 0.000 | 0.000 | 0.000 | 0.050 |
| 131.0 | Au | 0.0000 -0.1366 0.0000 | 0.000 | 0.201 | 0.000 | 0.000 | 0.000 | 0.000 | 0.067 |
| 178.3 | Bu | 0.3590 0.0000 0.4070 | 0.750 | 0.000 | 0.964 | 0.000 | 0.850 | 0.000 | 0.571 |
| 178.5 | Au | 0.0000 -1.1871 0.0000 | 0.000 | 8.182 | 0.000 | 0.000 | 0.000 | 0.000 | 2.727 |
| 193.1 | Bu | -0.0223 0.0000 0.1426 | 0.002 | 0.000 | 0.101 | 0.000 | -0.016 | 0.000 | 0.034 |
| 209.6 | Au | 0.0000 0.0059 0.0000 | 0.000 | 0.000 | 0.000 | 0.000 | 0.000 | 0.000 | 0.000 |
| 216.9 | Au | 0.0000 -0.1251 0.0000 | 0.000 | 0.062 | 0.000 | 0.000 | 0.000 | 0.000 | 0.021 |
| 235.3 | Bu | 0.1537 0.0000 -0.0445 | 0.079 | 0.000 | 0.007 | 0.000 | -0.023 | 0.000 | 0.029 |
| 271.4 | Bu | -0.6211 0.0000 0.4573 | 0.970 | 0.000 | 0.525 | 0.000 | -0.714 | 0.000 | 0.498 |
| 279.7 | Au | 0.0000 -0.2704 0.0000 | 0.000 | 0.173 | 0.000 | 0.000 | 0.000 | 0.000 | 0.058 |
| 287.5 | Bu | -0.3251 0.0000 -0.5634 | 0.237 | 0.000 | 0.711 | 0.000 | 0.410 | 0.000 | 0.316 |
| 317.2 | Au | 0.0000 0.0863 0.0000 | 0.000 | 0.014 | 0.000 | 0.000 | 0.000 | 0.000 | 0.005 |
| 349.5 | Au | 0.0000 0.5181 0.0000 | 0.000 | 0.407 | 0.000 | 0.000 | 0.000 | 0.000 | 0.136 |
| 353.5 | Bu | 0.4644 0.0000 0.1241 | 0.319 | 0.000 | 0.023 | 0.000 | 0.085 | 0.000 | 0.114 |
| 391.9 | Bu | 0.7096 0.0000 -0.3281 | 0.607 | 0.000 | 0.130 | 0.000 | -0.281 | 0.000 | 0.245 |
| 411.8 | Bu | 0.0333 0.0000 0.4523 | 0.001 | 0.000 | 0.223 | 0.000 | 0.016 | 0.000 | 0.075 |
| 415.3 | Au | 0.0000 0.0727 0.0000 | 0.000 | 0.006 | 0.000 | 0.000 | 0.000 | 0.000 | 0.002 |
| 493.2 | Bu | 0.8988 0.0000 0.7390 | 0.614 | 0.000 | 0.415 | 0.000 | 0.505 | 0.000 | 0.343 |
| 529.1 | Bu | -0.4375 0.0000 -0.0602 | 0.126 | 0.000 | 0.002 | 0.000 | 0.017 | 0.000 | 0.043 |
| 624.5 | Au | 0.0000 2.5870 0.0000 | 0.000 | 3.175 | 0.000 | 0.000 | 0.000 | 0.000 | 1.058 |
| 683.1 | Au | 0.0000 0.4115 0.0000 | 0.000 | 0.067 | 0.000 | 0.000 | 0.000 | 0.000 | 0.022 |
| 695.6 | Bu | -0.1219 0.0000 -1.4644 | 0.006 | 0.000 | 0.820 | 0.000 | 0.068 | 0.000 | 0.275 |
| 793.9 | Bu | -2.0918 0.0000 0.2338 | 1.285 | 0.000 | 0.016 | 0.000 | -0.144 | 0.000 | 0.434 |
| 826.4 | Bu | -2.0017 0.0000 -0.2436 | 1.086 | 0.000 | 0.016 | 0.000 | 0.132 | 0.000 | 0.367 |
| 865.4 | Bu | -0.2332 0.0000 0.9208 | 0.013 | 0.000 | 0.209 | 0.000 | -0.053 | 0.000 | 0.074 |
| 986.2 | Bu | 0.8178 0.0000 0.4464 | 0.127 | 0.000 | 0.038 | 0.000 | 0.069 | 0.000 | 0.055 |

With ε∞, the static permittivity is:

```
14.393   0.000   1.048
 0.000  23.081   0.000
 1.048   0.000  12.449
```

Its principal values are 11.99, 14.85 and 23.08, with a mean of 16.64, of which the lattice gives 52%. It is the value at fixed cell shape, harmonic and at 0 K.

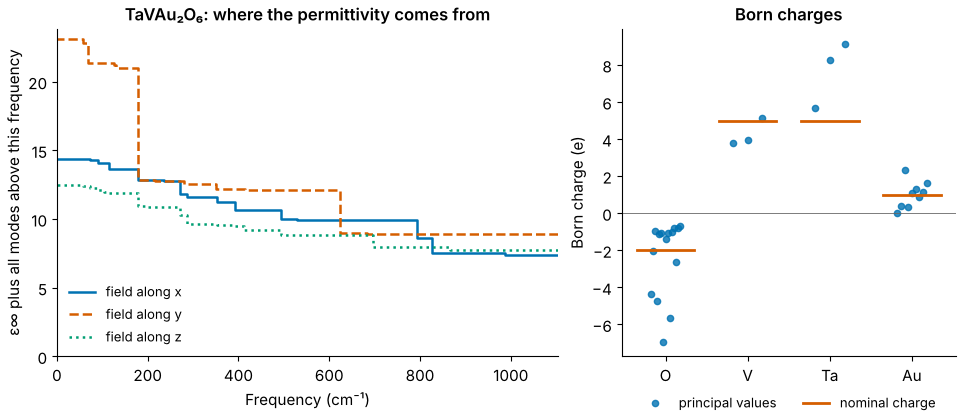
Left: the diagonal entries of the permittivity of polymorph F2 of TaVAu2O6, as ε∞ plus what each real polar mode adds, summed from the highest mode down, so that they reach the static values at zero frequency. Right: the three principal values of the Born charge of each site, by element.

## Longitudinal modes

A long longitudinal wave of polarisation carries its own field, which stiffens it. For a wave along the unit vector q, the dynamical matrix gains 4π(e²/4πε₀) (q·p)(q·p)′/(V q·ε∞·q) between any two polar modes. The table has the polar modes' frequencies in cm⁻¹, in order, without that field and for waves along each axis. A row needn't be one mode throughout, since the field mixes them.

| No field | q along x | q along y | q along z |
| --- | --- | --- | --- |
| 56.7 | 56.7 | 56.7 | 56.8 |
| 58.2 | 58.2 | 58.5 | 58.2 |
| 69.6 | 69.6 | 71.9 | 69.6 |
| 73.8 | 74.0 | 73.8 | 74.2 |
| 90.0 | 90.6 | 90.0 | 90.5 |
| 102.9 | 102.9 | 102.9 | 103.5 |
| 115.2 | 117.1 | 115.2 | 115.6 |
| 124.8 | 124.8 | 125.1 | 124.8 |
| 131.0 | 131.0 | 131.5 | 131.0 |
| 178.3 | 178.5 | 178.3 | 178.5 |
| 178.5 | 183.0 | 193.1 | 184.8 |
| 193.1 | 193.1 | 209.6 | 194.5 |
| 209.6 | 209.6 | 215.5 | 209.6 |
| 216.9 | 216.9 | 228.0 | 216.9 |
| 235.3 | 235.9 | 235.3 | 235.4 |
| 271.4 | 279.1 | 271.4 | 275.3 |
| 279.7 | 279.7 | 282.5 | 279.7 |
| 287.5 | 292.3 | 287.5 | 300.6 |
| 317.2 | 317.2 | 317.4 | 317.2 |
| 349.5 | 349.5 | 353.5 | 349.5 |
| 353.5 | 357.6 | 356.2 | 353.9 |
| 391.9 | 403.1 | 391.9 | 394.1 |
| 411.8 | 411.8 | 411.8 | 415.3 |
| 415.3 | 415.3 | 415.4 | 417.1 |
| 493.2 | 506.6 | 493.2 | 505.1 |
| 529.1 | 534.1 | 529.1 | 529.2 |
| 624.5 | 624.5 | 680.5 | 624.5 |
| 683.1 | 683.1 | 695.6 | 683.1 |
| 695.6 | 695.7 | 740.3 | 730.8 |
| 793.9 | 809.1 | 793.9 | 795.0 |
| 826.4 | 864.9 | 826.4 | 827.2 |
| 865.4 | 927.0 | 865.4 | 880.7 |
| 986.2 | 1010.4 | 986.2 | 989.4 |

The Lyddane–Sachs–Teller relation checks the bookkeeping: the product of the squared frequencies with the field, over that without it, has to equal ε(0)/ε∞ along q. Along x the product is 1.945, and 14.393/7.398 = 1.945. Along y the product is 2.591, and 23.081/8.907 = 2.591. Along z the product is 1.612, and 12.449/7.723 = 1.612.

Over all directions the highest polar vibration reaches 1014 cm⁻¹, against 986 without the field.

## Error bars

The response was calculated again on the same structure in HSE06, from a mesh of 4×4×3, to see how much rests on the functional. That run printed:

```
  ε∞ (high-frequency dielectric tensor):
        6.435145    -0.000000    -0.275553
       -0.000000     7.589012    -0.000000
       -0.275553    -0.000000     6.749692
  Born effective charges Z* (e; rows j = field, columns β = displacement):
    site 0:
        -2.00500    0.03357   -0.17255
         0.43556   -3.31126   -1.48700
        -0.06415   -1.57679   -2.05763
    site 1:
        -4.47879   -0.00000    1.36927
        -0.00000   -1.16022    0.00000
         0.49387    0.00000   -1.31797
    site 2:
        -2.52739    1.98355   -1.18530
         2.04379   -4.57932    1.77042
        -1.20855    1.62725   -2.05616
    site 3:
        -2.52739   -1.98355   -1.18530
        -2.04379   -4.57932   -1.77042
        -1.20855   -1.62725   -2.05616
    site 4:
        -5.35226   -0.00000    0.95761
        -0.00000   -0.83000    0.00000
         0.38899    0.00000   -1.11370
    site 5:
        -5.35226   -0.00000    0.95761
        -0.00000   -0.83000    0.00000
         0.38899    0.00000   -1.11370
    site 6:
        -2.00500    0.03357   -0.17255
         0.43556   -3.31126   -1.48700
        -0.06415   -1.57679   -2.05763
    site 7:
        -2.00500   -0.03357   -0.17255
        -0.43556   -3.31126    1.48700
        -0.06415    1.57679   -2.05763
    site 8:
        -2.00500   -0.03357   -0.17255
        -0.43556   -3.31126    1.48700
        -0.06415    1.57679   -2.05763
    site 9:
        -1.06054   -0.00000   -1.07080
        -0.00000   -0.81435   -0.00000
        -0.46466   -0.00000   -2.56427
    site 10:
        -4.47879   -0.00000    1.36927
        -0.00000   -1.16022    0.00000
         0.49387    0.00000   -1.31797
    site 11:
        -1.06054   -0.00000   -1.07080
        -0.00000   -0.81435   -0.00000
        -0.46466   -0.00000   -2.56427
    site 12:
         5.18551    0.00000    0.61425
         0.00000    4.14021    0.00000
        -0.64612   -0.00000    4.01714
    site 13:
         5.18551    0.00000    0.61425
         0.00000    4.14021    0.00000
        -0.64612   -0.00000    4.01714
    site 14:
         8.82076    0.00000   -0.61748
         0.00000    8.19015   -0.00000
         1.31796    0.00000    5.72406
    site 15:
         8.82076    0.00000   -0.61748
         0.00000    8.19015   -0.00000
         1.31796    0.00000    5.72406
    site 16:
         2.39804    0.00000    0.00309
         0.00000    0.39327   -0.00000
         0.04869   -0.00000   -0.04659
    site 17:
         1.21273    0.00000    0.31925
        -0.00000    1.26863    0.00000
        -0.00559   -0.00000    0.36418
    site 18:
         1.61731    0.00000    0.11637
         0.00000    0.84509    0.00000
         0.22525    0.00000    1.26736
    site 19:
         1.61731    0.00000    0.11637
         0.00000    0.84509    0.00000
         0.22525    0.00000    1.26736
  Z* charge neutrality: 6.612e-2 e pre-enforcement
  solved inside a basis spanned on kpoints, on 8×8×6 k-points, which do not settle them: ε∞ is read to err by 1.4e-1, Z* by 2.4e-1 e
```

Its mean ε∞ is 6.9246, and its Born charges differ from the first run's by at most 0.264 e. Our DFT code puts this run's own error in ε∞ at 0.14.

The mean of ε∞ is 8.01 ± 0.04. Worked out again, it changes by 0.037 with ε∞ raised by the program's estimate of its error. With the field's response in HSE06 instead it is 6.92, which the error bar leaves out.

The mean static permittivity is 16.64 ± 0.24. Worked out again, it changes by 0.039 with every frequency raised by 0.15%, as the tests moved the first frozen mode, with its noise added in quadrature; by 0.230 with the Born charges raised by the program's estimate of their error; by 0.037 with ε∞ raised by the program's estimate of its error. In quadrature those give 0.236. With the field's response in HSE06 instead it is 15.37, which the error bar leaves out.

The error bars are numerical, and rounded up. They leave out the functional's own error, which is usually the larger, and all effects of temperature.

```
Our DFT code, HSE06, ε∞ and the Born charges: 20 atoms (C2/m at rest), 4×4×3 k-points, 500 eV, 15.4 min on one NVIDIA H100 GPU
Our DFT code, r²SCAN, ε∞ and the Born charges: 20 atoms (C2/m at rest), 7×7×4 k-points, 500 eV, 6.9 min on one NVIDIA H100 GPU
```

## Limits

The static value is harmonic, at 0 K and fixed cell shape, and leaves out any conduction by ions or electrons. The gap in r²SCAN is 0.88 eV. Such functionals usually make gaps too narrow, which makes ε∞ too high. At a narrow gap ε∞ converges slowly with the k-points, and our DFT code's own estimate of that error, on which the error bars rest, can be too small.
